# Work function: Sc5Sb2H21, polymorph S11

The slabs' levels are VASP's, in r²SCAN+rVV10.

The nominal charges in Sc5Sb2H21 are Sc +3, Sb +3 and H -1.

## Set-up

The slabs are cut from polymorph S11, as DFT relaxed it. The slabs are those of the surface energies, with the same indices.

As it is calculated here, without spin or U, the crystal is a metal, so it has a work function and no band edges. That is the energy from the Fermi level to the vacuum just outside a face.

## The (001) face

The slab has 56 atoms in 1 repeat of the crystal, and as cut is 15.3 Å thick. No thicker one was run in DFT.

This is VASP's electrostatic energy of an electron, averaged over planes, on the slab's own zero. Each pair is a height above the slab's middle in Å and the energy in eV.

```
−14.58 4.296; −14.08 4.296; −13.58 4.296; −13.08 4.296; −12.58 4.296; −12.08 4.296; −11.58 4.296; −11.08 4.294; −10.58 4.286; −10.08 4.250; −9.58 4.107; −9.08 3.551; −8.58 1.550; −8.08 −3.390; −7.58 −6.291; −7.08 −3.424; −6.58 0.481; −6.08 −1.549; −5.58 −9.455; −5.08 −15.834; −4.58 −9.054; −4.08 −1.440; −3.58 −0.120; −3.08 −5.291; −2.58 −13.452; −2.08 −13.137; −1.58 −4.124; −1.08 −0.463; −0.58 −3.071; −0.08 −10.489; 0.42 −14.374; 0.92 −8.592; 1.42 −1.164; 1.92 0.906; 2.42 0.958; 2.92 2.396; 3.42 2.404; 3.92 1.593; 4.42 1.544; 4.92 2.645; 5.42 2.933; 5.92 2.456; 6.42 1.831; 6.92 2.465; 7.42 2.641; 7.92 1.845; 8.42 2.182; 8.92 3.011; 9.42 3.190; 9.92 3.221; 10.42 3.225; 10.92 3.226; 11.42 3.227; 11.92 3.227; 12.42 3.227; 12.92 3.227; 13.42 3.227; 13.92 3.227; 14.42 3.227
```

The vacuum level, read 1.5 Å from the cell's edge, is 4.296 eV below the slab and 3.227 above it. It changes by 0.000 eV over the next 0.7 Å inward.

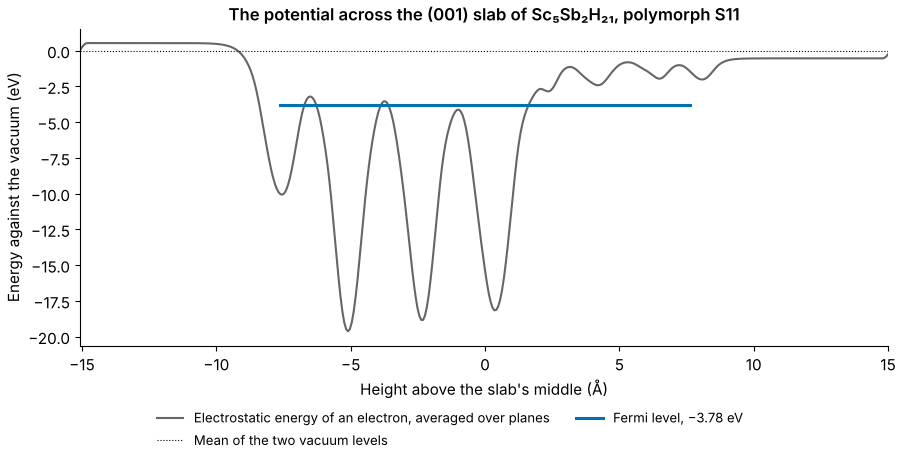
The potential across the (001) slab in r²SCAN+rVV10, with its Fermi level. The step at the cell's edge is the dipole correction.

At each point of the relaxation the driver returned the mean vacuum level and the Fermi level, in eV.

| Point | Vacuum | Fermi level | Difference |
| --- | --- | --- | --- |
| 1 | 3.741 | 0.039 | 3.702 |
| 2 | 3.762 | −0.016 | 3.778 |

```
 E-fermi :  -0.0158     XC(G=0):  -5.0247     alpha+bet : -5.2452
```

The slab's Fermi level is −0.016 eV, so its work function is 4.31 and 3.24 eV below and above.

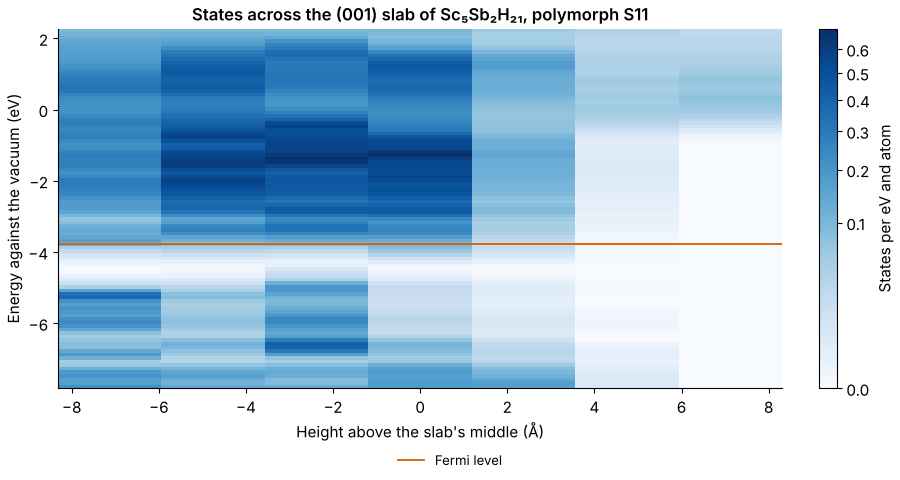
The density of states in slices across the (001) slab in r²SCAN+rVV10, counting only what lies within the atoms' spheres, with each atom shared between its two nearest slices. It comes from a 6×5×1 mesh with each level broadened by a Gaussian of 0.1 eV, so edges are blurred and a wide band can show false dips. The colour scale is stretched at its low end, so that faint states show.

To test the mesh, the starting geometry of (001) is run on 6×5×1 and on 8×7×1. The Fermi level and the planar averages, on each in turn:

```
 E-fermi :   0.0386     XC(G=0):  -5.0240     alpha+bet : -5.2411

−13.58 4.245; −12.08 4.245; −10.58 4.232; −9.08 3.430; −7.58 −6.333; −6.08 −1.753; −4.58 −8.696; −3.08 −5.227; −1.58 −4.080; −0.08 −10.443; 1.42 −1.116; 2.92 2.416; 4.42 1.692; 5.92 2.355; 7.42 2.683; 8.92 3.018; 10.42 3.237; 11.92 3.237; 13.42 3.236

 E-fermi :   0.0076     XC(G=0):  -5.0426     alpha+bet : -5.2473

−13.58 4.277; −12.08 4.282; −10.58 4.272; −9.08 3.464; −7.58 −6.306; −6.08 −1.731; −4.58 −8.658; −3.08 −5.129; −1.58 −3.993; −0.08 −10.446; 1.42 −1.152; 2.92 2.379; 4.42 1.651; 5.92 2.311; 7.42 2.636; 8.92 2.969; 10.42 3.187; 11.92 3.188; 13.42 3.186
```

The work function is 3.740 − (0.039) = 3.701 eV on the first, and 3.732 − (0.008) = 3.724 on the second.

## Result and limits

In r²SCAN+rVV10 the work function is 4.31 and 3.24 eV on the two sides of (001). On (001) a finer mesh changes it by 0.02 eV. Where a face was relaxed in DFT, its error bar adds that to its last step's change in quadrature, and leaves out the slab's thickness and the functional. The faces are clean and in vacuum. Water, adsorbates or another termination add dipoles, which would move these levels. Spin–orbit coupling is left out.
